# The orderings of LaYb2Ge3F19 on framework F1

The nominal charges in LaYb2Ge3F19 are La +3, Yb +2, Ge +4 and F -1. This lists ways in which its elements can be arranged on one framework, each relaxed, atoms and cell together. These energies come from a learned interatomic potential, not from DFT, and are for static structures at zero pressure.

Framework F1 was taken from state S2. In its cell of 50 atoms, La and Yb share sites, which gives 15 arrangements. With the shared sites taken as alike it has space group Cc, and 2 symmetry operations map the cell on itself. Symmetry leaves 9 distinct ones, and all were relaxed.

The mean cell, in Å and degrees: a 5.291, b 8.824, c 15.775, α 95.0, β 90.0, γ 107.5
Its other atoms, in fractional coordinates:
Ge 0.699 0.385 0.477
Ge 0.312 0.645 0.247
Ge 0.043 0.060 0.096
Ge 0.687 0.381 0.976
Ge 0.335 0.644 0.746
Ge 0.021 0.060 0.598
F 0.051 0.000 0.200
F 0.077 0.750 0.269
F 0.531 0.527 0.222
F 0.777 0.142 0.317
F 0.584 0.561 0.010
F 0.744 0.449 0.367
F 0.041 0.465 0.221
F 0.308 0.199 0.326
F 0.034 0.505 0.999
F 0.069 0.124 0.494
F 0.325 0.915 0.413
F 0.307 0.686 0.138
F 0.305 0.603 0.355
F 0.280 0.957 0.070
F 0.769 0.889 0.070
F 0.585 0.819 0.268
F 0.762 0.800 0.431
F 0.319 0.232 0.132
F 0.820 0.171 0.132
F 0.953 0.996 0.701
F 0.232 0.817 0.768
F 0.430 0.466 0.720
F 0.885 0.195 0.823
F 0.478 0.510 0.500
F 0.706 0.447 0.866
F 0.998 0.524 0.723
F 0.362 0.143 0.816
F 0.985 0.565 0.509
F 0.057 0.122 0.992
F 0.595 0.916 0.912
F 0.378 0.686 0.638
F 0.300 0.600 0.854
F 0.128 0.891 0.569
F 0.681 0.956 0.570
F 0.674 0.751 0.769
F 0.038 0.800 0.930
F 0.354 0.173 0.633
F 0.912 0.230 0.635
The shared sites:
1 0.380 0.742 0.495
2 0.991 0.969 0.345
3 0.632 0.296 0.243
4 0.364 0.740 0.995
5 0.979 0.968 0.844
6 0.663 0.296 0.743

Each line gives the elements on the shared sites in that order, the space group before relaxing if it isn't P1, the number of arrangements that symmetry makes the same as this one, the relaxed volume in Å³/atom, and the energy in meV per atom above the lowest state of LaYb2Ge3F19 that the search found. 

Yb Yb Yb La La Yb, ×2, 13.88, +0.4
Yb La Yb La Yb Yb, ×2, 13.90, +1.2
Yb La Yb Yb La Yb, Cc, ×1, 13.99, +1.7
Yb Yb Yb La Yb La, ×2, 14.02, +2.3
Yb Yb Yb Yb La La, ×2, 13.94, +4.6
Yb Yb La La Yb Yb, ×2, 13.86, +1.8
Yb Yb La Yb La Yb, ×2, 14.08, +3.8
La Yb Yb La Yb Yb, Cc, ×1, 14.22, +1.2
Yb Yb La Yb Yb La, Cc, ×1, 14.12, +3.0

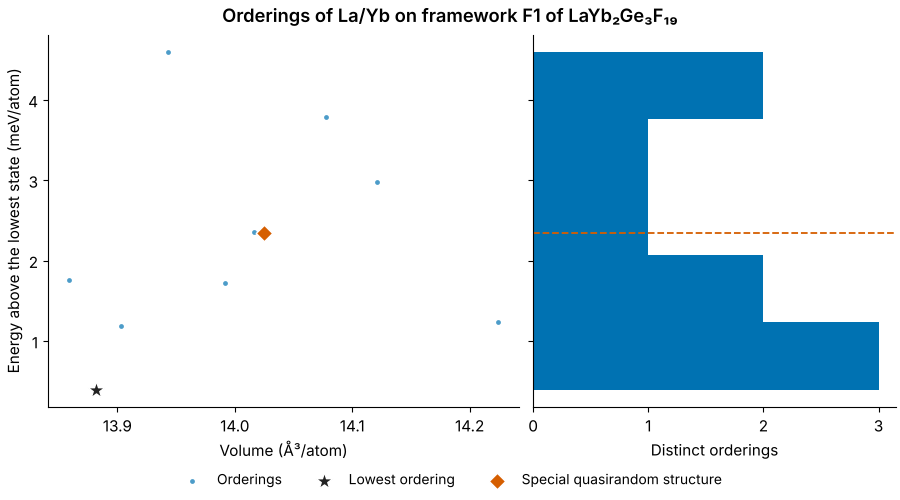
The 9 distinct orderings of La/Yb in the 50-atom cell of framework F1 lie from +0.4 to +4.6 meV/atom once relaxed. The special quasirandom structure lies at +2.3. The mean over all arrangements is +2.3.
